# Isotope shifts of the vibrations: TaVCu18As3PO24, polymorph S51

The nominal charges in TaVCu18As3PO24 are Ta +5, V +5, Cu +1, As +5, P +5 and O -2.

The modes are from r²SCAN+rVV10, in our DFT code.

Changing an isotope changes the masses and leaves the force constants alone, so the shifts show which atoms each line belongs to. The dynamical matrix was built again from the force constants that were calculated for the vibrations at Γ, with each of the elements below in turn given another mass, and modes were paired by the overlap of their eigenvectors. A star marks a pair whose squared overlap is under 0.7, where the new mass mixes neighbouring modes and the shift means little. The masses are physical constants.

| Element | Usual mass (amu) | Substituted mass (amu) |
| --- | --- | --- |
| O | 15.999 | 17.999 |
| Cu | 63.546 | 64.928 |

| cm⁻¹ | Symmetry | O's share (%), and shift with ¹⁸O (cm⁻¹) | Cu's share (%), and shift with ⁶⁵Cu (cm⁻¹) |
| --- | --- | --- | --- |
| 46.0 | A | 30, -0.84 | 42, -0.21 |
| 51.9 | A | 7, -0.22 | 85, -0.47 |
| 53.4 | A | 7, -0.25 | 89, -0.51 |
| 57.2 | A | 7, -0.27 | 86, -0.53 |
| 59.6 | A | 4, -0.14 | 95, -0.61 |
| 60.7 | A | 6, -0.23 | 89, -0.58 |
| 63.5 | A | 8, -0.33 | 84, -0.57 |
| 67.6 | A | 14, -0.58 | 53, -0.39 |
| 70.5 | A | 12, -0.55 | 62, -0.47 |
| 73.7 | A | 5, -0.27 | 90, -0.71 |
| 75.0 | A | 16, -0.72 | 63, -0.51 |
| 76.1 | A | 6, -0.27 | 89, -0.72 |
| 78.5 | A | 17, -0.82 | 66, -0.55 |
| 81.1 | A | 7, -0.36 | 90, -0.78 |
| 82.8 | A | 13, -0.75 | 73, -0.67 |
| 83.8 | A | 13, -0.66 | 72, -0.63 |
| 85.4 | A | 11, -0.62 | 82, -0.76 |
| 86.1 | A | 9, -0.48 | 84, -0.77 |
| 87.4 | A | 9, -0.43 | 83, -0.77 |
| 89.2 | A | 5, -0.30 | 89, -0.85 |
| 91.2 | A | 10, -0.55 | 75, -0.73 |
| 92.3 | A | 13, -0.74 | 76, -0.76 |
| 96.2 | A | 9, -0.55 | 83, -0.86 |
| 98.5 | A | 9, -0.54 | 82, -0.87 |
| 99.8 | A | 12, -0.75 | 74, -0.80 |
| 101.9 | A | 9, -0.58 | 78, -0.85 |
| 103.5 | A | 9, -0.58 | 81, -0.90 |
| 105.2 | A | 8, -0.55 | 85, -0.96 |
| 105.9 | A | 8, -0.57 | 80, -0.91 |
| 108.1 | A | 14, -0.97 | 73, -0.90 |
| 108.3 | A | 11, -0.69 | 76, -0.82 |
| 111.3 | A | 12, -0.88 | 83, -1.00 |
| 111.9 | A | 11, -0.68 | 81, -0.96 |
| 114.9 | A | 17, -1.30 | 63, -0.80 |
| 115.2 | A | 14, -1.03 | 74, -0.88 |
| 118.8 | A | 15, -1.04 | 74, -0.93 |
| 123.8 | A | 17, -1.29 | 68, -0.90 |
| 125.8 | A | 13, -1.03 | 80, -1.08 |
| 128.1 | A | 18, -1.47 | 71, -0.97 |
| 132.0 | A | 15, -1.21 | 74, -1.05 |
| 133.9 | A | 16, -1.51 | 71, -1.02 |
| 135.7 | A | 19, -1.53 | 72, -1.05 |
| 137.9 | A | 11, -1.14 | 78, -1.15 |
| 141.4 | A | 25, -2.40 | 72, -1.10 |
| 142.6 | A | 20, -1.79 | 64, -1.00 |
| 144.7 | A | 18, -1.07* | 74, -1.16 |
| 146.0 | A | 42, -3.78* | 45, -0.67 |
| 148.6 | A | 19, -1.95 | 72, -1.16 |
| 151.7 | A | 23, -2.33 | 70, -1.15 |
| 152.9 | A | 28, -2.78* | 60, -0.98 |
| 154.2 | A | 37, -3.22* | 54, -0.93 |
| 156.6 | A | 16, -1.62 | 75, -1.22 |
| 158.7 | A | 34, -2.76 | 60, -1.00 |
| 161.1 | A | 34, -3.07 | 53, -0.91 |
| 167.3 | A | 28, -3.19 | 67, -1.21 |
| 168.8 | A | 38, -3.59* | 49, -0.89 |
| 170.1 | A | 37, -3.80 | 53, -0.97 |
| 173.1 | A | 36, -3.48 | 58, -1.08 |
| 175.3 | A | 32, -3.13 | 53, -0.97 |
| 180.1 | A | 36, -3.85 | 50, -0.97 |
| 183.9 | A | 48, -5.26 | 30, -0.58 |
| 195.9 | A | 48, -5.78 | 34, -0.74 |
| 197.4 | A | 37, -4.60 | 37, -0.78 |
| 200.0 | A | 44, -5.05 | 31, -0.64 |
| 203.8 | A | 43, -5.00 | 36, -0.78 |
| 210.0 | A | 52, -6.79 | 16, -0.35 |
| 212.1 | A | 58, -6.85 | 21, -0.48 |
| 215.4 | A | 49, -6.34 | 23, -0.52 |
| 218.6 | A | 58, -7.49 | 13, -0.31 |
| 228.5 | A | 63, -8.11 | 16, -0.39 |
| 234.6 | A | 65, -9.06 | 19, -0.48 |
| 241.6 | A | 65, -9.91 | 18, -0.47 |
| 245.6 | A | 84, -11.45 | 9, -0.22 |
| 247.9 | A | 60, -8.52 | 20, -0.52 |
| 253.5 | A | 70, -10.59 | 15, -0.40 |
| 257.7 | A | 83, -12.54 | 14, -0.40 |
| 259.9 | A | 76, -10.98 | 17, -0.46 |
| 264.6 | A | 81, -12.08 | 10, -0.29 |
| 278.8 | A | 63, -10.10 | 16, -0.48 |
| 283.3 | A | 72, -11.60 | 18, -0.53 |
| 286.1 | A | 73, -11.98 | 20, -0.60 |
| 293.7 | A | 74, -12.45 | 14, -0.44 |
| 295.7 | A | 67, -11.51* | 16, -0.49 |
| 297.4 | A | 75, -12.07* | 10, -0.32 |
| 307.7 | A | 72, -13.27 | 15, -0.52 |
| 309.1 | A | 74, -12.19 | 14, -0.43 |
| 314.3 | A | 79, -14.27 | 8, -0.26 |
| 317.9 | A | 61, -10.45 | 21, -0.71 |
| 337.5 | A | 63, -12.04 | 20, -0.72 |
| 342.3 | A | 62, -12.28 | 22, -0.79 |
| 351.5 | A | 72, -14.15 | 19, -0.70 |
| 359.6 | A | 69, -13.85 | 14, -0.55 |
| 405.6 | A | 92, -21.29 | 6, -0.26 |
| 414.2 | A | 82, -19.46 | 12, -0.53 |
| 418.3 | A | 84, -20.01 | 9, -0.42 |
| 418.8 | A | 91, -21.71 | 4, -0.16 |
| 423.1 | A | 93, -22.46 | 5, -0.21 |
| 424.5 | A | 89, -21.27 | 6, -0.28 |
| 435.4 | A | 91, -22.77 | 6, -0.29 |
| 437.8 | A | 94, -23.76 | 4, -0.18 |
| 440.5 | A | 88, -21.62 | 7, -0.32 |
| 448.3 | A | 88, -22.69 | 8, -0.37 |
| 455.9 | A | 92, -23.80 | 5, -0.28 |
| 459.6 | A | 73, -18.70 | 21, -1.03 |
| 467.7 | A | 88, -24.16 | 8, -0.43 |
| 472.0 | A | 83, -21.60 | 13, -0.65 |
| 474.8 | A | 79, -20.83 | 17, -0.86 |
| 485.2 | A | 78, -21.34 | 20, -1.01 |
| 491.0 | A | 77, -21.36 | 20, -1.07 |
| 498.8 | A | 82, -23.33 | 16, -0.87 |
| 504.0 | A | 78, -22.34 | 20, -1.07 |
| 507.6 | A | 79, -22.86 | 19, -1.00 |
| 510.8 | A | 82, -23.67 | 15, -0.83 |
| 515.5 | A | 81, -23.67 | 18, -0.96 |
| 536.2 | A | 75, -23.27 | 3, -0.17 |
| 569.7 | A | 81, -26.38 | 5, -0.32 |
| 582.3 | A | 77, -25.64 | 6, -0.34 |
| 686.4 | A | 89, -35.22 | 1, -0.05 |
| 694.3 | A | 88, -35.01 | 1, -0.05 |
| 700.0 | A | 93, -37.53 | 0, -0.03 |
| 708.4 | A | 93, -37.37 | 0, -0.03 |
| 715.4 | A | 94, -38.66 | 1, -0.04 |
| 724.8 | A | 76, -29.17* | 0, -0.02 |
| 729.9 | A | 89, -40.46* | 0, -0.04 |
| 735.3 | A | 85, -33.62* | 1, -0.04 |
| 739.1 | A | 88, -40.97* | 1, -0.04 |
| 741.0 | A | 85, -32.40* | 0, -0.03 |
| 744.1 | A | 83, -34.95 | 0, -0.02 |
| 762.0 | A | 81, -35.38* | 0, -0.02 |
| 764.2 | A | 83, -36.39* | 0, -0.02 |
| 766.0 | A | 85, -36.83* | 0, -0.02 |
| 774.2 | A | 91, -41.48* | 0, -0.02 |
| 775.7 | A | 83, -36.07 | 0, -0.01 |
| 778.5 | A | 86, -36.26 | 0, -0.02 |
| 787.1 | A | 81, -36.14 | 0, -0.01 |
| 793.4 | A | 80, -35.91 | 0, -0.02 |
| 798.3 | A | 80, -36.05 | 0, -0.01 |
| 914.1 | A | 99, -51.89 | 0, -0.04 |
| 971.5 | A | 60, -32.81 | 0, 0.00 |
| 991.6 | A | 59, -32.53 | 0, 0.00 |
| 1011.1 | A | 58, -32.75 | 0, -0.01 |

For a small change of mass, or a mode that the element dominates, and unless the mode mixes with a near one of its own symmetry, a shift is close to ω[√(1 − s(1 − m/m′)) − 1], where m and m′ are the two masses and s is the element's share of the kinetic energy. That is exact for a diatomic molecule, and for any mode to first order in the change of mass. For the mode at 914 cm⁻¹ (A) with ¹⁸O that is 914.1 × [√(1 − 0.991 × 0.1111) − 1] = -51.82 cm⁻¹, against -51.89 from the whole matrix. The shifts are harmonic, and leave out the change of volume and the disorder of a mixture of isotopes.

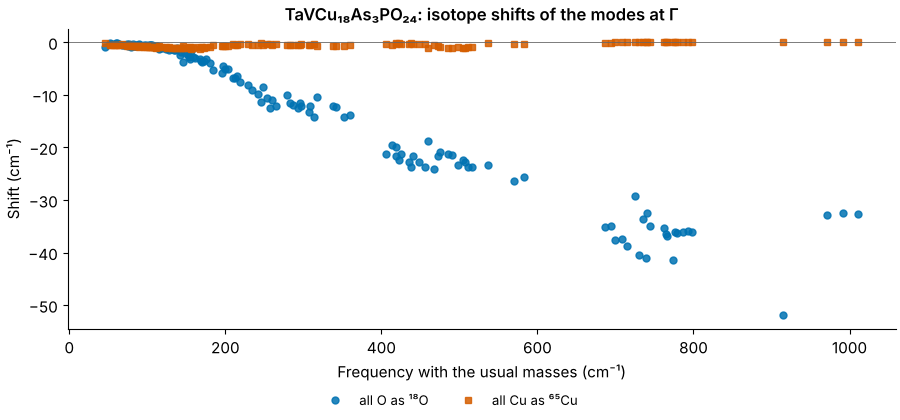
How far each real mode at Γ of polymorph S51 of TaVCu18As3PO24 moves when all atoms of one element are given another isotope's mass.
